# The orderings of ErCrInO5 on framework F2

The nominal charges in ErCrInO5 are Er +3, Cr +6, In +1 and O -2. This lists ways in which its elements can be arranged on one framework, each relaxed, atoms and cell together. These energies come from a learned interatomic potential, not from DFT, and are for static structures at zero pressure.

Framework F2 was taken from state S3. In its cell of 64 atoms, In and Er share sites, which gives 12870 arrangements. With the shared sites taken as alike it has space group P42/m, and 16 symmetry operations map the cell on itself. Symmetry leaves 910 distinct ones, and all were relaxed.

The mean cell, in Å and degrees: a 9.980, b 10.045, c 10.002, α 70.0, β 70.2, γ 108.8
Its other atoms, in fractional coordinates:
Cr 0.633 0.126 0.500
Cr 0.866 0.373 0.501
Cr 0.616 0.618 0.006
Cr 0.884 0.883 0.994
Cr 0.132 0.625 0.502
Cr 0.367 0.874 0.499
Cr 0.118 0.119 0.004
Cr 0.384 0.383 0.993
O 0.474 0.114 0.415
O 0.605 0.512 0.874
O 0.896 0.990 0.123
O 0.025 0.385 0.586
O 0.122 0.625 0.002
O 0.376 0.375 0.498
O 0.720 0.352 0.685
O 0.458 0.094 0.686
O 0.039 0.401 0.317
O 0.779 0.148 0.315
O 0.836 0.026 0.874
O 0.603 0.786 0.864
O 0.896 0.715 0.137
O 0.668 0.476 0.122
O 0.127 0.125 0.501
O 0.375 0.873 0.003
O 0.139 0.221 0.140
O 0.756 0.135 0.599
O 0.742 0.364 0.402
O 0.362 0.281 0.858
O 0.973 0.612 0.418
O 0.106 0.013 0.873
O 0.395 0.487 0.127
O 0.528 0.887 0.581
O 0.625 0.127 0.999
O 0.877 0.877 0.497
O 0.222 0.852 0.687
O 0.960 0.596 0.686
O 0.539 0.903 0.315
O 0.278 0.646 0.317
O 0.337 0.527 0.874
O 0.105 0.287 0.862
O 0.397 0.213 0.133
O 0.163 0.975 0.125
O 0.625 0.624 0.500
O 0.876 0.371 0.002
O 0.638 0.721 0.141
O 0.259 0.637 0.598
O 0.240 0.863 0.404
O 0.862 0.780 0.859
The shared sites:
1 0.018 0.362 0.126
2 0.480 0.138 0.878
3 0.648 0.526 0.326
4 0.852 0.974 0.673
5 0.222 0.394 0.382
6 0.389 0.769 0.842
7 0.279 0.105 0.619
8 0.108 0.734 0.158
9 0.518 0.861 0.125
10 0.979 0.637 0.878
11 0.150 0.028 0.326
12 0.353 0.474 0.672
13 0.723 0.895 0.378
14 0.891 0.264 0.846
15 0.778 0.606 0.620
16 0.609 0.235 0.155

Each line gives the elements on the shared sites in that order, the space group before relaxing if it isn't P1, the number of arrangements that symmetry makes the same as this one, the relaxed volume in Å³/atom, and the energy in meV per atom above the lowest state of ErCrInO5 that the search found. These are the 100 lowest of the 910, in no order.

In Er Er In In Er Er Er In In Er In In Er In Er, ×16, 12.02, +26.5
Er Er Er Er In In Er In Er In Er In In In Er In, Cm, ×8, 12.04, +26.1
Er Er Er In In In In Er Er In Er Er In Er In In, ×16, 12.01, +27.5
In Er Er In Er Er In Er In In In In Er Er In Er, Cm, ×8, 12.01, +24.0
Er Er In Er Er Er In In Er In Er Er In In In In, ×16, 12.02, +26.7
In Er In In In In Er Er In In In Er Er Er Er Er, ×16, 12.02, +26.6
Er Er Er In In In In In Er Er Er Er Er In In In, ×16, 12.00, +14.9
In In Er In Er In Er Er In In In Er In Er Er Er, ×16, 12.00, +24.3
Er In Er In Er Er In Er In In In In Er Er In Er, Cm, ×8, 11.99, +23.1
Er Er In Er Er In In In In Er Er Er Er In In In, Cm, ×8, 12.04, +26.0
Er In In In In In Er Er In In In Er Er Er Er Er, ×16, 12.03, +26.9
In Er In In In Er Er Er Er In In In Er Er In Er, P-1, ×8, 11.99, +27.4
In In In In Er Er Er In Er In In Er Er Er In Er, ×16, 12.01, +26.2
In Er In Er Er In Er In Er Er Er Er In In In In, ×16, 12.04, +24.8
Er Er Er Er In In In Er Er Er In In Er In In In, ×16, 12.00, +23.1
Er Er Er In Er In In In Er In Er Er Er In In In, Cm, ×8, 12.04, +25.6
Er In In In In Er Er Er Er In In In Er Er In Er, Cm, ×8, 11.98, +25.7
Er In In Er Er In Er In Er Er Er Er In In In In, ×16, 12.03, +25.4
Er Er Er Er Er In In In In Er Er Er In In In In, ×16, 12.01, +19.9
In In Er In Er Er Er Er Er In In In In In Er Er, ×16, 12.03, +27.3
Er In In In Er Er In Er Er In In In Er Er In Er, Pm, ×4, 11.97, +25.3
Er Er In Er Er In In Er Er Er Er In In In In In, ×16, 12.01, +23.5
Er Er Er Er In In Er In In Er Er Er In In In In, ×16, 12.01, +20.2
Er Er In Er Er In Er In Er Er In Er In In In In, Cm, ×8, 12.02, +20.6
Er In Er Er In In Er In Er Er In Er Er In In In, ×16, 12.04, +26.2
Er Er In Er In In Er In Er Er In In Er In Er In, ×16, 12.04, +25.1
In In Er Er Er In Er Er In In In In Er Er In Er, ×16, 12.03, +26.6
In In Er In Er Er Er Er In In In In Er Er In Er, ×16, 11.98, +14.6
In In In In Er Er Er Er In Er In Er Er In In Er, ×16, 12.03, +26.8
Er Er In Er In In Er In Er Er In In Er Er In In, ×16, 12.01, +27.4
Er Er In Er In In In In In Er Er Er In In Er Er, ×16, 12.02, +26.8
In Er Er Er In In Er In Er Er In Er Er In In In, ×16, 12.03, +25.6
Er Er In In Er In Er In Er Er Er Er In In In In, P-1, ×8, 12.00, +19.4
In In In In Er In Er Er Er In In Er In Er Er Er, ×16, 12.02, +26.8
Er Er In Er In In In Er Er Er In Er In In In Er, Pm, ×4, 12.00, +27.4
Er In In In Er In In Er In In In Er Er Er Er Er, ×16, 12.00, +26.0
Er In Er In In In In Er Er Er Er Er In In In Er, Cm, ×8, 11.99, +27.0
Er Er Er Er In In Er In In Er Er In In In Er In, Cm, ×8, 12.04, +26.8
Er Er Er Er Er In In In Er In Er In In In Er In, ×16, 12.04, +26.0
Er Er Er In In In In Er Er Er In Er In In Er In, ×16, 12.01, +24.3
Er Er In In Er Er In In Er Er Er Er In In In In, ×16, 12.00, +23.2
In Er Er In Er Er In Er In In Er In In Er In Er, ×16, 12.02, +26.8
In Er In In Er Er Er In In In In In Er Er Er Er, ×16, 12.00, +22.6
Er Er Er Er In Er In In Er In In Er Er In In In, ×16, 12.02, +27.4
Er Er In Er In Er In In Er Er Er In In In In Er, P-1, ×8, 11.99, +26.2
Er Er Er In In In Er In Er Er Er In In In Er In, Pm, ×4, 12.02, +21.4
In Er Er In Er Er In Er In In In Er In Er In Er, ×16, 12.02, +27.2
In In In In Er Er Er Er Er In In Er In Er In Er, ×16, 12.00, +23.1
Er Er In Er In Er In In Er Er In Er In In In Er, Cm, ×8, 11.99, +26.6
Er Er Er In In In Er In Er Er In Er In In Er In, Cm, ×8, 12.03, +20.9
In Er Er Er Er In Er In Er Er Er In In In In In, ×16, 12.04, +25.8
In In Er In Er Er Er Er In In Er In Er In In Er, Cm, ×8, 12.04, +26.0
Er Er In Er In In Er In Er Er Er In Er In In In, P-1, ×8, 12.03, +21.1
In In In In Er Er Er Er Er In In Er In In Er Er, ×16, 12.03, +27.3
Er Er In In In Er In In Er Er Er Er In In In Er, C2, ×8, 11.98, +26.2
Er Er Er Er In In In In Er Er In Er In Er In In, ×16, 11.98, +18.3
Er Er In Er In In Er In Er In Er Er In In Er In, Cm, ×8, 12.04, +26.0
In Er In In Er Er In Er In In In Er Er Er In Er, Cm, ×8, 12.02, +24.4
Er Er In Er Er In In In Er Er In Er In Er In In, Cm, ×8, 12.00, +24.2
Er Er Er In In Er Er In Er Er Er In In In In In, Cm, ×8, 12.02, +24.3
Er Er Er Er Er Er In In Er In Er In In In In In, ×16, 12.03, +27.1
In Er Er In In In Er Er In In In In Er Er Er Er, ×16, 12.02, +26.3
Er In In In Er Er In Er In In In Er Er In Er Er, ×16, 12.02, +26.7
Er Er In In Er In In In Er Er Er Er In In Er In, C2, ×8, 12.01, +20.9
Er In Er Er In Er In In Er Er In Er In In In Er, ×16, 12.01, +27.3
In Er In In Er In Er Er In Er In In In Er Er Er, Cm, ×8, 11.99, +27.1
Er In In In Er Er In Er In In In Er Er Er In Er, Cm, ×8, 12.00, +22.8
Er Er Er Er In In In Er Er Er In Er In In In In, ×16, 11.99, +18.6
Er Er Er Er Er In In In In Er Er In Er In In In, Cm, ×8, 12.04, +26.3
Er Er In Er Er In In In Er Er In Er In In Er In, Cm, ×8, 12.03, +21.3
Er Er Er Er In In In In Er In In Er Er Er In In, ×16, 12.02, +26.8
Er Er Er In In Er In In Er Er In Er In Er In In, Cm, ×8, 11.99, +26.3
Er Er Er Er Er Er In In In Er Er In In In In In, ×16, 12.03, +27.2
Er In Er In In In In In Er Er Er Er Er In In Er, ×16, 12.03, +26.3
Er Er In In In In In In Er Er Er In Er In Er Er, ×16, 12.01, +26.5
Er In In In In Er Er Er In In In Er Er Er In Er, ×16, 12.00, +22.8
Er Er Er In In In In In Er Er In Er Er Er In In, ×16, 12.01, +23.3
Er In Er In In Er Er Er In In In In In Er Er Er, Cm, ×8, 12.01, +23.7
Er Er In Er Er In In In Er In Er Er In Er In In, ×16, 12.02, +27.0
In Er In In In Er Er Er In In In Er Er In Er Er, ×16, 12.01, +27.3
Er Er In Er In In Er In Er Er In Er In In Er In, Pm, ×4, 12.03, +21.2
In Er In Er Er In Er Er In In In In In Er Er Er, ×16, 12.01, +26.3
In Er Er In In Er Er Er In In In In In Er Er Er, Cm, ×8, 12.00, +23.1
In Er In In In Er Er Er In In In Er Er Er In Er, ×16, 12.00, +23.7
Er Er Er Er Er In In In Er In Er In Er In In In, Cm, ×8, 12.05, +25.9
Er Er In Er In In In In Er Er In In Er In Er Er, ×16, 12.02, +26.6
Er Er Er In In In In Er In Er Er Er Er In In In, ×16, 12.02, +27.3
In In In In Er Er Er Er In In In In Er Er Er Er, P2/m, ×2, 11.80, +4.6
Er Er In In Er In In In Er Er In Er Er In Er In, ×16, 12.04, +25.3
Er Er Er Er In In In Er Er In Er Er In In In In, ×16, 12.01, +21.9
In Er In In Er In Er Er In In Er In In Er Er Er, ×16, 12.01, +25.4
In Er Er In Er In In Er In In In In Er Er Er Er, ×16, 12.02, +26.6
Er Er Er In In In In In Er Er In Er Er In Er In, C2, ×8, 12.02, +20.3
Er In In In In Er Er Er In In In Er Er In Er Er, ×16, 12.02, +27.1
Er Er In In In In Er In Er Er Er Er In In Er In, Cm, ×8, 12.02, +21.0
Er Er Er In Er In In In In Er Er Er In Er In In, ×16, 12.03, +27.0
In Er Er In In Er Er Er In In In Er In Er In Er, ×16, 12.01, +27.0
Er In Er In In In Er Er Er Er Er Er In In In In, ×16, 12.02, +26.5
In In In In Er In Er Er Er In In Er Er Er In Er, ×16, 12.02, +26.8
In In Er In Er In Er Er Er In In In In Er Er Er, ×16, 12.00, +27.2

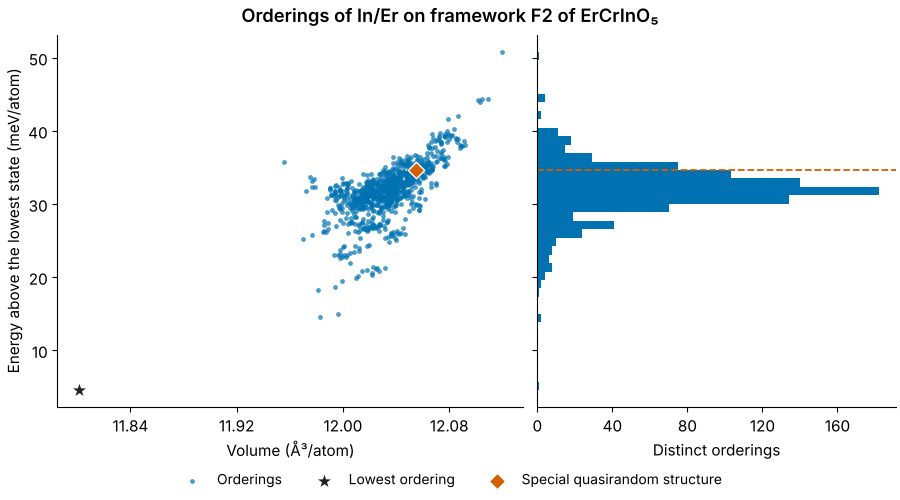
The 910 distinct orderings of In/Er in the 64-atom cell of framework F2 lie from +4.6 to +50.9 meV/atom once relaxed. The special quasirandom structure lies at +34.7. The mean over all arrangements is +31.9.
